# Photoelasticity: KH2Pb2AuO4, polymorph F3

The nominal charges in KH2Pb2AuO4 are K +1, H +1, Pb +2, Au +1 and O -2.

The state of this polymorph that was run is F3-1.

The modes are from r²SCAN+rVV10, and the response to a field from r²SCAN, in our DFT code.

A strain changes the refractive indices. The photoelastic tensor p is the slope of the inverse of ε∞ against the strain.

The relaxed cell was strained in each of the six ways, in both senses, with the atoms held at their fractional places. The stress in GPa, positive in tension, and the forces in eV/Å are from r²SCAN+rVV10 on a mesh of 6×3×2 k-points. ε∞ is from r²SCAN on a mesh of 4×2×2. Shears are engineering strains, and tensors are listed as xx, yy, zz, yz, xz and xy. Our DFT code returned:

```
strain xx +1%
stress 1.5386 0.4259 0.6562 0.0000 -0.3799 0.0000
ε∞ 4.306864 4.900550 4.796377 0.000000 0.440902 0.000000
H1 0.04970 -0.06655 -0.01734
H2 0.01096 -0.01783 -0.01199
H3 -0.04970 -0.06655 0.01734
H4 -0.01096 -0.01783 0.01199
H5 0.06532 -0.06099 -0.01379
H6 0.14323 0.01138 0.10768
H7 -0.06532 -0.06099 0.01379
H8 -0.14323 0.01138 -0.10768
O1 -0.08367 -0.00244 0.05983
O2 -0.14925 -0.00746 0.09475
O3 0.08367 -0.00244 -0.05983
O4 0.14925 -0.00746 -0.09475
O5 0.06936 0.01987 -0.04137
O6 -0.14761 0.07347 0.10589
O7 -0.06936 0.01987 0.04137
O8 0.14761 0.07347 -0.10589
O9 -0.11825 0.00053 0.03028
O10 -0.19604 -0.01773 0.09755
O11 0.11825 0.00053 -0.03028
O12 0.19604 -0.01773 -0.09755
O13 -0.02991 -0.01145 -0.15464
O14 -0.09176 0.06160 0.09214
O15 0.02991 -0.01145 0.15464
O16 0.09176 0.06160 -0.09214
K1 0.00390 0.00748 -0.00400
K2 -0.00390 0.00748 0.00400
K3 -0.00004 -0.00038 0.00047
K4 0.00004 -0.00038 -0.00047
Au1 0.00996 0.00908 0.00335
Au2 -0.00996 0.00908 -0.00335
Au3 -0.00846 0.00309 0.00601
Au4 0.00846 0.00309 -0.00601
Pb1 -0.01548 -0.00270 0.10048
Pb2 -0.15976 -0.00180 0.06204
Pb3 0.01548 -0.00270 -0.10048
Pb4 0.15976 -0.00180 -0.06204
Pb5 -0.07982 0.00387 0.07863
Pb6 -0.19371 -0.00104 0.02794
Pb7 0.07982 0.00387 -0.07863
Pb8 0.19371 -0.00104 -0.02794

strain xx -1%
stress -1.6799 -0.4418 -0.7131 0.0000 0.4292 0.0000
ε∞ 4.314466 4.926447 4.845554 0.000000 0.465491 0.000000
H1 -0.05212 0.07105 0.01895
H2 -0.01313 0.01814 0.01407
H3 0.05212 0.07105 -0.01895
H4 0.01313 0.01814 -0.01407
H5 -0.06699 0.06355 0.01577
H6 -0.14865 -0.01136 -0.11298
H7 0.06699 0.06355 -0.01577
H8 0.14865 -0.01136 0.11298
O1 0.10180 0.00218 -0.06288
O2 0.16157 0.00761 -0.10204
O3 -0.10180 0.00218 0.06288
O4 -0.16157 0.00761 0.10204
O5 -0.07327 -0.02080 0.04617
O6 0.16378 -0.07730 -0.11768
O7 0.07327 -0.02080 -0.04617
O8 -0.16378 -0.07730 0.11768
O9 0.13831 0.00081 -0.02805
O10 0.21420 0.01918 -0.10784
O11 -0.13831 0.00081 0.02805
O12 -0.21420 0.01918 0.10784
O13 0.02115 0.01179 0.16533
O14 0.09522 -0.06638 -0.10222
O15 -0.02115 0.01179 -0.16533
O16 -0.09522 -0.06638 0.10222
K1 -0.00597 -0.00609 0.00314
K2 0.00597 -0.00609 -0.00314
K3 -0.00189 0.00068 -0.00149
K4 0.00189 0.00068 0.00149
Au1 -0.01284 -0.00972 -0.00349
Au2 0.01284 -0.00972 0.00349
Au3 0.00732 -0.00579 -0.00612
Au4 -0.00732 -0.00579 0.00612
Pb1 0.01872 0.00356 -0.10712
Pb2 0.17579 0.00294 -0.06764
Pb3 -0.01872 0.00356 0.10712
Pb4 -0.17579 0.00294 0.06764
Pb5 0.08677 -0.00435 -0.08513
Pb6 0.21501 0.00030 -0.02910
Pb7 -0.08677 -0.00435 0.08513
Pb8 -0.21501 0.00030 0.02910

strain yy +1%
stress 0.4135 1.4358 0.3730 0.0000 -0.0356 0.0000
ε∞ 4.286337 4.882594 4.800062 0.000000 0.447121 0.000000
H1 0.13840 -0.28049 0.02003
H2 0.07331 -0.29066 -0.12915
H3 -0.13840 -0.28049 -0.02003
H4 -0.07331 -0.29066 0.12915
H5 0.14437 -0.28606 0.02162
H6 -0.01366 -0.00390 0.00545
H7 -0.14437 -0.28606 -0.02162
H8 0.01366 -0.00390 -0.00545
O1 0.01729 -0.00456 -0.00700
O2 0.00842 0.01740 0.02924
O3 -0.01729 -0.00456 0.00700
O4 -0.00842 0.01740 -0.02924
O5 -0.08454 0.28440 0.14390
O6 0.19165 0.27509 0.02106
O7 0.08454 0.28440 -0.14390
O8 -0.19165 0.27509 -0.02106
O9 0.01473 0.01629 -0.00455
O10 0.00141 0.02359 0.02523
O11 -0.01473 0.01629 0.00455
O12 -0.00141 0.02359 -0.02523
O13 -0.00268 0.00264 -0.01011
O14 0.18464 0.28909 0.02317
O15 0.00268 0.00264 0.01011
O16 -0.18464 0.28909 -0.02317
K1 0.00074 0.01681 -0.00494
K2 -0.00074 0.01681 0.00494
K3 -0.01975 0.00357 -0.00314
K4 0.01975 0.00357 0.00314
Au1 0.04101 -0.00332 -0.03391
Au2 -0.04101 -0.00332 0.03391
Au3 0.04901 -0.00808 -0.02019
Au4 -0.04901 -0.00808 0.02019
Pb1 0.06091 -0.02121 0.07883
Pb2 -0.04266 0.00602 0.08548
Pb3 -0.06091 -0.02121 -0.07883
Pb4 0.04266 0.00602 -0.08548
Pb5 0.03681 -0.02138 0.09385
Pb6 -0.06677 -0.01521 0.08103
Pb7 -0.03681 -0.02138 -0.09385
Pb8 0.06677 -0.01521 -0.08103

strain yy -1%
stress -0.4548 -1.5577 -0.4035 0.0000 0.0391 0.0000
ε∞ 4.335272 4.944160 4.841506 0.000000 0.459649 0.000000
H1 -0.14964 0.29732 -0.02026
H2 -0.08071 0.30439 0.13926
H3 0.14964 0.29732 0.02026
H4 0.08071 0.30439 -0.13926
H5 -0.15429 0.30045 -0.02170
H6 0.01262 0.00443 -0.00865
H7 0.15429 0.30045 0.02170
H8 -0.01262 0.00443 0.00865
O1 -0.01779 0.00473 0.01424
O2 -0.01050 -0.01977 -0.03238
O3 0.01779 0.00473 -0.01424
O4 0.01050 -0.01977 0.03238
O5 0.09251 -0.29750 -0.15355
O6 -0.20634 -0.28817 -0.02175
O7 -0.09251 -0.29750 0.15355
O8 0.20634 -0.28817 0.02175
O9 -0.01796 -0.01736 0.01243
O10 -0.00396 -0.02647 -0.02996
O11 0.01796 -0.01736 -0.01243
O12 0.00396 -0.02647 0.02996
O13 0.00316 -0.00289 0.01359
O14 -0.20316 -0.30606 -0.02579
O15 -0.00316 -0.00289 -0.01359
O16 0.20316 -0.30606 0.02579
K1 -0.00209 -0.01646 0.00449
K2 0.00209 -0.01646 -0.00449
K3 0.02206 -0.00363 0.00212
K4 -0.02206 -0.00363 -0.00212
Au1 -0.04453 0.00317 0.03621
Au2 0.04453 0.00317 -0.03621
Au3 -0.05275 0.00527 0.02279
Au4 0.05275 0.00527 -0.02279
Pb1 -0.06787 0.02374 -0.08577
Pb2 0.04408 -0.00573 -0.09308
Pb3 0.06787 0.02374 0.08577
Pb4 -0.04408 -0.00573 0.09308
Pb5 -0.04445 0.02375 -0.10212
Pb6 0.07045 0.01680 -0.08752
Pb7 0.04445 0.02375 0.10212
Pb8 -0.07045 0.01680 0.08752

strain zz +1%
stress 0.6557 0.3815 1.2447 0.0000 -0.0243 0.0000
ε∞ 4.287366 4.906856 4.799224 0.000000 0.433803 0.000000
H1 0.00314 0.00497 -0.00589
H2 0.02570 -0.05405 -0.01651
H3 -0.00314 0.00497 0.00589
H4 -0.02570 -0.05405 0.01651
H5 -0.00171 0.00504 -0.00917
H6 0.14267 0.01529 0.19190
H7 0.00171 0.00504 0.00917
H8 -0.14267 0.01529 -0.19190
O1 0.01394 -0.00183 0.07816
O2 -0.10689 -0.00278 -0.01513
O3 -0.01394 -0.00183 -0.07816
O4 0.10689 -0.00278 0.01513
O5 0.01536 0.05353 -0.02215
O6 -0.07334 -0.00017 0.02725
O7 -0.01536 0.05353 0.02215
O8 0.07334 -0.00017 -0.02725
O9 0.00844 0.00067 0.08409
O10 -0.07436 -0.00298 -0.07118
O11 -0.00844 0.00067 -0.08409
O12 0.07436 -0.00298 0.07118
O13 -0.13877 -0.01725 -0.23152
O14 -0.11174 -0.00147 0.05651
O15 0.13877 -0.01725 0.23152
O16 0.11174 -0.00147 -0.05651
K1 -0.00032 0.00959 -0.02157
K2 0.00032 0.00959 0.02157
K3 0.00005 0.00032 -0.02802
K4 -0.00005 0.00032 0.02802
Au1 0.00623 0.00019 -0.00540
Au2 -0.00623 0.00019 0.00540
Au3 0.00609 -0.00533 -0.02394
Au4 -0.00609 -0.00533 0.02394
Pb1 0.00654 -0.00633 0.17014
Pb2 -0.02102 0.00352 0.17805
Pb3 -0.00654 -0.00633 -0.17014
Pb4 0.02102 0.00352 -0.17805
Pb5 -0.00845 -0.00203 0.15798
Pb6 -0.04876 0.00110 0.18305
Pb7 0.00845 -0.00203 -0.15798
Pb8 0.04876 0.00110 -0.18305

strain zz -1%
stress -0.7134 -0.3944 -1.3518 0.0000 0.0127 0.0000
ε∞ 4.333897 4.919830 4.841573 0.000000 0.472538 0.000000
H1 -0.00537 -0.00136 0.00666
H2 -0.02834 0.05469 0.01720
H3 0.00537 -0.00136 -0.00666
H4 0.02834 0.05469 -0.01720
H5 0.00132 -0.00318 0.01032
H6 -0.15177 -0.01559 -0.20020
H7 -0.00132 -0.00318 -0.01032
H8 0.15177 -0.01559 0.20020
O1 -0.01545 0.00170 -0.08156
O2 0.11693 0.00252 0.02856
O3 0.01545 0.00170 0.08156
O4 -0.11693 0.00252 -0.02856
O5 -0.01705 -0.05452 0.02270
O6 0.07306 -0.00121 -0.02693
O7 0.01705 -0.05452 -0.02270
O8 -0.07306 -0.00121 0.02693
O9 -0.01248 0.00044 -0.09066
O10 0.07754 0.00331 0.08862
O11 0.01248 0.00044 0.09066
O12 -0.07754 0.00331 -0.08862
O13 0.14383 0.01800 0.23872
O14 0.11202 -0.00256 -0.05854
O15 -0.14383 0.01800 -0.23872
O16 -0.11202 -0.00256 0.05854
K1 -0.00085 -0.00828 0.02394
K2 0.00085 -0.00828 -0.02394
K3 -0.00163 -0.00017 0.03187
K4 0.00163 -0.00017 -0.03187
Au1 -0.00843 -0.00044 0.00667
Au2 0.00843 -0.00044 -0.00667
Au3 -0.00853 0.00273 0.02802
Au4 0.00853 0.00273 -0.02802
Pb1 -0.00913 0.00707 -0.17896
Pb2 0.01533 -0.00285 -0.19489
Pb3 0.00913 0.00707 0.17896
Pb4 -0.01533 -0.00285 0.19489
Pb5 0.00355 0.00161 -0.17080
Pb6 0.04764 -0.00193 -0.20334
Pb7 -0.00355 0.00161 0.17080
Pb8 -0.04764 -0.00193 0.20334

strain yz +2%
stress -0.0082 -0.0182 -0.0101 0.4907 -0.0029 -0.0442
ε∞ 4.310794 4.911756 4.820032 -0.009563 0.453036 -0.004399
H1 -0.00131 0.03834 -0.01728
H2 0.08418 -0.25456 -0.12068
H3 -0.00016 -0.03723 -0.01798
H4 0.08943 0.26513 -0.12338
H5 0.00196 0.03722 -0.00846
H6 0.02581 0.02200 0.03034
H7 0.00139 -0.03829 -0.00973
H8 0.02603 -0.02062 0.03069
O1 -0.00251 0.08867 -0.00366
O2 0.00524 -0.06793 0.00191
O3 -0.00261 -0.08866 -0.00563
O4 0.00452 0.06691 -0.00159
O5 -0.09476 0.29899 0.12261
O6 -0.02503 0.06349 0.01835
O7 -0.10070 -0.30830 0.12373
O8 -0.02725 -0.06022 0.01653
O9 -0.00438 0.07416 -0.00046
O10 0.01248 -0.07326 -0.00563
O11 -0.00370 -0.07456 -0.00248
O12 0.01344 0.07137 -0.00808
O13 -0.02837 -0.01583 -0.03649
O14 -0.00243 0.07111 0.02927
O15 -0.02542 0.01468 -0.03658
O16 0.00078 -0.07106 0.02928
K1 0.00474 -0.00675 0.01723
K2 0.00635 0.00572 0.01888
K3 -0.00376 -0.00903 0.00034
K4 -0.00255 0.00838 0.00232
Au1 -0.00304 -0.01029 -0.00205
Au2 -0.00409 0.01056 -0.00258
Au3 0.00864 0.00315 -0.01120
Au4 0.00655 -0.00563 -0.01162
Pb1 0.00901 0.06288 -0.02180
Pb2 0.00414 0.05096 0.00517
Pb3 0.01192 -0.06180 -0.01742
Pb4 0.00538 -0.05108 0.01060
Pb5 -0.00251 0.07002 -0.00326
Pb6 0.00513 0.04585 0.00160
Pb7 0.00162 -0.06926 0.00223
Pb8 0.00581 -0.04519 0.00695

strain yz -2%
stress -0.0082 -0.0182 -0.0101 -0.4907 -0.0029 0.0442
ε∞ 4.310794 4.911756 4.820032 0.009563 0.453036 0.004399
H1 0.00015 -0.03722 0.01798
H2 -0.08943 0.26513 0.12338
H3 0.00131 0.03834 0.01728
H4 -0.08418 -0.25456 0.12068
H5 -0.00139 -0.03829 0.00973
H6 -0.02603 -0.02062 -0.03069
H7 -0.00196 0.03722 0.00846
H8 -0.02581 0.02200 -0.03034
O1 0.00261 -0.08866 0.00563
O2 -0.00452 0.06691 0.00159
O3 0.00251 0.08867 0.00366
O4 -0.00524 -0.06793 -0.00191
O5 0.10070 -0.30830 -0.12373
O6 0.02725 -0.06023 -0.01653
O7 0.09476 0.29899 -0.12261
O8 0.02503 0.06349 -0.01836
O9 0.00370 -0.07456 0.00248
O10 -0.01344 0.07137 0.00808
O11 0.00438 0.07416 0.00046
O12 -0.01248 -0.07326 0.00563
O13 0.02542 0.01468 0.03658
O14 -0.00078 -0.07105 -0.02927
O15 0.02837 -0.01583 0.03649
O16 0.00243 0.07110 -0.02926
K1 -0.00635 0.00572 -0.01888
K2 -0.00474 -0.00675 -0.01723
K3 0.00255 0.00838 -0.00231
K4 0.00376 -0.00903 -0.00034
Au1 0.00408 0.01056 0.00258
Au2 0.00304 -0.01029 0.00205
Au3 -0.00655 -0.00563 0.01162
Au4 -0.00864 0.00315 0.01120
Pb1 -0.01193 -0.06180 0.01743
Pb2 -0.00538 -0.05108 -0.01060
Pb3 -0.00901 0.06288 0.02180
Pb4 -0.00414 0.05096 -0.00517
Pb5 -0.00162 -0.06926 -0.00223
Pb6 -0.00581 -0.04519 -0.00695
Pb7 0.00251 0.07002 0.00326
Pb8 -0.00513 0.04585 -0.00160

strain xz +2%
stress -0.8797 -0.0757 -0.0762 0.0000 1.1912 0.0000
ε∞ 4.292023 4.907405 4.772575 0.000000 0.447730 0.000000
H1 -0.02451 -0.02382 0.02019
H2 -0.04037 0.07099 0.05071
H3 0.02451 -0.02382 -0.02019
H4 0.04037 0.07099 -0.05071
H5 -0.01337 -0.02336 0.01009
H6 0.24907 0.02712 0.29758
H7 0.01337 -0.02336 -0.01009
H8 -0.24907 0.02712 -0.29758
O1 0.11132 -0.00089 0.04758
O2 0.18094 0.01431 -0.20693
O3 -0.11132 -0.00089 -0.04758
O4 -0.18094 0.01431 0.20693
O5 -0.06966 -0.07674 0.03864
O6 0.25532 0.00068 -0.12404
O7 0.06966 -0.07674 -0.03864
O8 -0.25532 0.00068 0.12404
O9 0.06258 -0.00009 0.05038
O10 0.19776 0.01718 -0.14260
O11 -0.06258 -0.00009 -0.05038
O12 -0.19776 0.01718 0.14260
O13 -0.39834 -0.02597 -0.25886
O14 0.21486 0.02239 -0.22034
O15 0.39834 -0.02597 0.25886
O16 -0.21486 0.02239 0.22034
K1 0.01314 0.00725 0.00275
K2 -0.01314 0.00725 -0.00275
K3 0.00386 -0.00245 0.00935
K4 -0.00386 -0.00245 -0.00935
Au1 0.04209 -0.00618 -0.01058
Au2 -0.04209 -0.00618 0.01058
Au3 0.02949 0.00193 0.00343
Au4 -0.02949 0.00193 -0.00343
Pb1 0.18500 -0.00318 -0.00354
Pb2 0.07719 0.00383 0.00585
Pb3 -0.18500 -0.00318 0.00354
Pb4 -0.07719 0.00383 -0.00585
Pb5 0.17299 -0.00526 -0.03487
Pb6 0.03544 0.00226 -0.04704
Pb7 -0.17299 -0.00526 0.03487
Pb8 -0.03544 0.00226 0.04704

strain xz -2%
stress 0.7382 0.0739 -0.0012 0.0000 -1.1549 0.0000
ε∞ 4.330984 4.921070 4.873513 0.000000 0.459426 0.000000
H1 0.02158 0.02707 -0.01765
H2 0.03719 -0.07024 -0.04850
H3 -0.02158 0.02707 0.01765
H4 -0.03719 -0.07024 0.04850
H5 0.01189 0.02443 -0.00840
H6 -0.26580 -0.02880 -0.32197
H7 -0.01189 0.02443 0.00840
H8 0.26580 -0.02880 0.32197
O1 -0.11368 0.00090 -0.05694
O2 -0.14942 -0.01302 0.19214
O3 0.11368 0.00090 0.05694
O4 0.14942 -0.01302 -0.19214
O5 0.05902 0.07535 -0.02871
O6 -0.23091 -0.00396 0.11440
O7 -0.05902 0.07535 0.02871
O8 0.23091 -0.00396 -0.11440
O9 -0.06358 0.00106 -0.05156
O10 -0.17190 -0.01540 0.13489
O11 0.06358 0.00106 0.05156
O12 0.17190 -0.01540 -0.13489
O13 0.40110 0.02858 0.29316
O14 -0.18904 -0.02752 0.20117
O15 -0.40110 0.02858 -0.29316
O16 0.18904 -0.02752 -0.20117
K1 -0.01669 -0.00645 -0.00387
K2 0.01669 -0.00645 0.00387
K3 -0.00616 0.00282 -0.01122
K4 0.00616 0.00282 0.01122
Au1 -0.04253 0.00573 0.00777
Au2 0.04253 0.00573 -0.00777
Au3 -0.02759 -0.00381 -0.00243
Au4 0.02759 -0.00381 0.00243
Pb1 -0.18145 0.00403 -0.01926
Pb2 -0.07435 -0.00289 -0.00967
Pb3 0.18145 0.00403 0.01926
Pb4 0.07435 -0.00289 0.00967
Pb5 -0.16539 0.00463 0.02245
Pb6 -0.03489 -0.00251 0.04861
Pb7 0.16539 0.00463 -0.02245
Pb8 0.03489 -0.00251 -0.04861

strain xy +2%
stress -0.0115 -0.0242 -0.0032 -0.0443 0.0057 0.6959
ε∞ 4.308956 4.911138 4.820850 -0.007189 0.452291 -0.003239
H1 -0.16897 0.29029 -0.00412
H2 -0.06291 0.15516 0.08749
H3 -0.16351 -0.27206 -0.00443
H4 -0.06234 -0.15158 0.08377
H5 -0.18082 0.30736 -0.00073
H6 0.02074 -0.02385 0.02248
H7 -0.17521 -0.28892 -0.00069
H8 0.02110 0.02476 0.02417
O1 -0.00403 -0.03360 -0.00059
O2 -0.00192 -0.04624 0.00499
O3 -0.00925 0.03283 -0.00259
O4 0.00127 0.04462 0.00123
O5 0.07133 -0.18202 -0.09589
O6 0.21088 0.36913 -0.03011
O7 0.07364 0.18034 -0.09606
O8 0.21994 -0.38533 -0.02910
O9 -0.00186 -0.04916 0.00204
O10 -0.02539 -0.01907 0.01301
O11 -0.00533 0.04968 -0.00207
O12 -0.02082 0.01802 0.01137
O13 -0.02467 -0.01597 -0.02226
O14 0.17358 0.35630 -0.01018
O15 -0.02239 0.01520 -0.02588
O16 0.18567 -0.37487 -0.00830
K1 0.01493 -0.00200 0.00561
K2 0.01657 0.00224 0.00501
K3 0.00068 -0.04079 -0.00071
K4 0.00111 0.04118 -0.00108
Au1 -0.00408 0.01766 0.01033
Au2 -0.00062 -0.01775 0.00875
Au3 -0.02002 0.01936 0.01814
Au4 -0.01664 -0.02231 0.01638
Pb1 -0.02134 0.01331 0.01228
Pb2 -0.00260 -0.02758 0.00163
Pb3 -0.02006 -0.01249 0.01074
Pb4 -0.00393 0.02838 0.00343
Pb5 -0.00313 0.02507 -0.00673
Pb6 0.00575 -0.03920 0.00278
Pb7 0.00160 -0.02524 -0.00742
Pb8 0.00308 0.03918 0.00334

strain xy -2%
stress -0.0115 -0.0242 -0.0032 0.0443 0.0057 -0.6959
ε∞ 4.308956 4.911138 4.820850 0.007189 0.452291 0.003239
H1 0.16351 -0.27205 0.00443
H2 0.06234 -0.15158 -0.08376
H3 0.16896 0.29028 0.00412
H4 0.06291 0.15516 -0.08749
H5 0.17522 -0.28892 0.00069
H6 -0.02110 0.02476 -0.02417
H7 0.18082 0.30736 0.00073
H8 -0.02074 -0.02385 -0.02248
O1 0.00925 0.03283 0.00259
O2 -0.00127 0.04462 -0.00123
O3 0.00403 -0.03360 0.00059
O4 0.00193 -0.04624 -0.00499
O5 -0.07364 0.18034 0.09606
O6 -0.21994 -0.38534 0.02909
O7 -0.07133 -0.18202 0.09589
O8 -0.21088 0.36913 0.03010
O9 0.00533 0.04968 0.00207
O10 0.02082 0.01802 -0.01137
O11 0.00186 -0.04916 -0.00204
O12 0.02539 -0.01907 -0.01301
O13 0.02239 0.01520 0.02588
O14 -0.18566 -0.37485 0.00831
O15 0.02467 -0.01597 0.02226
O16 -0.17358 0.35629 0.01019
K1 -0.01657 0.00224 -0.00501
K2 -0.01493 -0.00201 -0.00561
K3 -0.00110 0.04118 0.00108
K4 -0.00068 -0.04079 0.00071
Au1 0.00062 -0.01775 -0.00875
Au2 0.00408 0.01766 -0.01033
Au3 0.01664 -0.02231 -0.01638
Au4 0.02003 0.01936 -0.01814
Pb1 0.02006 -0.01249 -0.01074
Pb2 0.00393 0.02838 -0.00343
Pb3 0.02134 0.01331 -0.01228
Pb4 0.00259 -0.02759 -0.00163
Pb5 -0.00159 -0.02524 0.00742
Pb6 -0.00308 0.03918 -0.00334
Pb7 0.00313 0.02507 0.00672
Pb8 -0.00575 -0.03920 -0.00278
```

For the strain xx, ε∞ xx has the slope (4.306864 − 4.314466)/0.02 = -0.3801. The slope of the inverse is −ε∞⁻¹ (slope) ε∞⁻¹. Here and for the indices, ε∞ is the unstrained one of the permittivity's run, from a mesh of 4×2×2, whose xx, yy, zz, yz, xz and xy are 4.3382, 4.9885, 4.8230, 0.0000, 0.4525, 0.0000. With the light's pairs xx, yy, zz, yz, xz and xy as rows and the strains as columns, and averaged over the symmetry, p with the atoms held is:

```
 0.009   0.127   0.107   0.000   0.051   0.000
 0.052   0.124   0.026   0.000   0.014   0.000
 0.097   0.086   0.076   0.000   0.108   0.000
 0.000   0.000   0.000   0.019   0.000   0.014
 0.047   0.009   0.074   0.000  -0.002   0.000
 0.000   0.000   0.000   0.008   0.000   0.006
```

The strain's forces shift the atoms by the inverse of the force constants times those forces, and the Raman tensors turn the shifts into a further change of ε∞, 4π/V times their product. That adds:

```
 0.276   0.091   0.157   0.000  -0.080   0.000
 0.206   0.084   0.238   0.000  -0.037   0.000
 0.181   0.125   0.234   0.000  -0.026   0.000
 0.000   0.000   0.000  -0.009   0.000  -0.015
-0.023  -0.005   0.030   0.000   0.055   0.000
 0.000   0.000   0.000  -0.026   0.000  -0.018
```

So the whole tensor is:

```
 0.286   0.218   0.264   0.000  -0.029   0.000
 0.258   0.208   0.264   0.000  -0.023   0.000
 0.278   0.212   0.310   0.000   0.083   0.000
 0.000   0.000   0.000   0.010   0.000  -0.001
 0.024   0.004   0.104   0.000   0.053   0.000
 0.000   0.000   0.000  -0.018   0.000  -0.012
```

The strain yy was repeated from a mesh of 6×3×2, which returned these values of ε∞ for its two senses:

```
4.311843 4.945803 4.798549 0.000000 0.445699 0.000000
4.360996 5.015066 4.839267 0.000000 0.457876 0.000000
```

Its largest entry is p₃₃ = 0.310. The entries with the atoms held miss the crystal's symmetry by up to 0.0000, the tests of the frequencies move the ions' part by up to 0.0314, and the Raman tensors' error by up to 0.0050. That repeat moves its column by up to 0.0155. In quadrature, and rounded up, that is ±0.036. The cutoff and the size of the strains weren't tested.

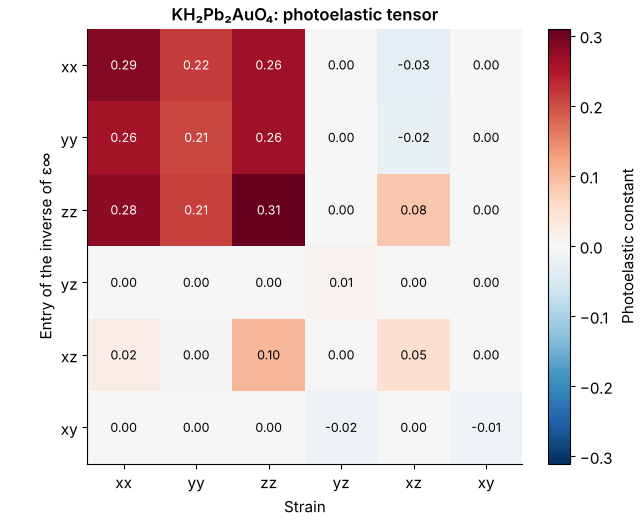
The photoelastic constants of polymorph F3 of KH2Pb2AuO4, with the atoms free: the change of each entry of the inverse of ε∞ for each strain.

The same stresses and forces give the elastic constants in GPa, with the atoms free:

```
28.6  27.1  15.2   0.0   1.4   0.0
27.1  66.3  18.0   0.0  -3.3   0.0
15.2  18.0  42.7   0.0   6.0   0.0
 0.0   0.0   0.0   7.8   0.0  -3.4
 1.4  -3.3   6.0   0.0  15.8   0.0
 0.0   0.0   0.0  -3.4   0.0  17.4
```

Their inverse gives the strains for a pressure of 1 GPa as -2.8302, 0.0928, -1.4924, 0.0000, 0.8390, 0.0000%. Through p, ε∞ then changes by 0.23657, 0.27961 and 0.28023 along x, y and z, and over 2n that is 0.05679, 0.06259 and 0.06380 in the index for each GPa.

Sound bends light in proportion to n⁶p²/ρv³. The density ρ is 7453 kg/m³, and the speed v of a compression along each axis, taken as √(C/ρ) with that axis's own constant, is 1960, 2982 and 2393 m/s. With the light's polarisation as rows and the sound's direction as columns, the figures in 10⁻¹⁵ s³/kg are:

```
118.82   19.59   55.77
147.23   27.11   84.64
154.51   25.43  105.74
```

That leaves out the coupling to shear waves along an axis of low symmetry.

The error bars are numerical, and rounded up. They leave out the functional's own error, which is usually the larger, and all effects of temperature.

These are this log's own runs. The modes and the unstrained crystal's tensors are from those of the earlier logs, whose wall times name their builds.

```
Our DFT code, r²SCAN+rVV10, the stress and forces of a strained cell: 40 atoms (P2_1 at rest), 6×3×2 k-points, 500 eV, 16 s (median of 12 runs) on one NVIDIA H100 GPU
Our DFT code, r²SCAN, ε∞ of a strained cell: 40 atoms (P2_1 at rest), 4×2×2 k-points, 500 eV, 61 s (median of 12 runs) on one NVIDIA H100 GPU; the unmoved cell's ε∞ took 6 s, but in a newer build
Our DFT code, r²SCAN, ε∞ of a strained cell, from a finer mesh: 40 atoms (P2_1 at rest), 6×3×2 k-points, 500 eV, 106 s (median of 2 runs) on one NVIDIA H100 GPU
```
